# Molecular dynamics: survival, melting and thermal motion: Yb8Sm4Eu15, polymorph F3 (part 1 of 2)

Yb8Sm4Eu15 is treated as an alloy, with no charges.

Classical molecular dynamics in a learned interatomic potential, by velocity Verlet with stochastic rescaling of the velocities and of the cell, which sample the constant-temperature, constant-pressure ensemble. It asks whether the structure survives heat, where it melts, and how its atoms move. The nuclei are classical, which overstates the heat capacity and the expansion of light or stiffly bound atoms near room temperature, and understates their motion. The potential has no explicit electrons or spins. The runs last tens of picoseconds in small boxes, so surviving them shows that nothing happens quickly, and says nothing of slow decomposition.

Polymorph F3 has several orderings. Those run were F3-333 (64%) and F3-596 (23%), with the shares that they stand for at 300 K, by which the averages are weighted. No run is long enough for the orderings to come to equilibrium, so each keeps the one that it began with unless atoms are seen to move.

## Ordering F3-333

### The box

Relaxed again in the learned potential, the cell has 54 atoms, with a = 12.843, b = 13.015 and c = 14.224 Å, α = 75.3°, β = 85.4° and γ = 73.6°. Its volume is 40.856 Å³ per atom, 0.3% less than that of the starting cell, which is unrelaxed in DFT. This is the smallest cell with its shortest edges, and all directions below refer to it.

| Atom | Element | x | y | z |
| --- | --- | --- | --- | --- |
| 1 | Eu | 0.8345 | 0.8347 | 0.1626 |
| 2 | Eu | 0.2432 | 0.1317 | 0.0915 |
| 3 | Eu | 0.5368 | 0.9858 | 0.1257 |
| 4 | Yb | 0.9969 | 0.0030 | 0.9934 |
| 5 | Eu | 0.9408 | 0.2740 | 0.0576 |
| 6 | Yb | 0.7699 | 0.1120 | 0.2207 |
| 7 | Yb | 0.7047 | 0.1469 | 0.9648 |
| 8 | Eu | 0.0701 | 0.9649 | 0.2549 |
| 9 | Eu | 0.5953 | 0.7009 | 0.0692 |
| 10 | Eu | 0.7312 | 0.6339 | 0.5933 |
| 11 | Sm | 0.4656 | 0.0211 | 0.8646 |
| 12 | Eu | 0.0370 | 0.4831 | 0.6317 |
| 13 | Eu | 0.1177 | 0.4380 | 0.8936 |
| 14 | Yb | 0.6673 | 0.6665 | 0.3305 |
| 15 | Yb | 0.4378 | 0.7849 | 0.5564 |
| 16 | Eu | 0.0611 | 0.7240 | 0.9415 |
| 17 | Eu | 0.8528 | 0.0710 | 0.4827 |
| 18 | Yb | 0.6771 | 0.9114 | 0.6541 |
| 19 | Eu | 0.8091 | 0.5953 | 0.8539 |
| 20 | Yb | 0.9243 | 0.0379 | 0.7423 |
| 21 | Yb | 0.2194 | 0.8955 | 0.7691 |
| 22 | Yb | 0.2014 | 0.6531 | 0.4646 |
| 23 | Eu | 0.9784 | 0.7668 | 0.6823 |
| 24 | Yb | 0.5719 | 0.4610 | 0.7654 |
| 25 | Eu | 0.0960 | 0.1990 | 0.5770 |
| 26 | Eu | 0.9611 | 0.5178 | 0.3718 |
| 27 | Eu | 0.8987 | 0.5515 | 0.1111 |
| 28 | Eu | 0.3710 | 0.8142 | 0.2961 |
| 29 | Eu | 0.1355 | 0.6801 | 0.2039 |
| 30 | Eu | 0.3377 | 0.3258 | 0.6741 |
| 31 | Eu | 0.5539 | 0.2199 | 0.4490 |
| 32 | Sm | 0.3590 | 0.5638 | 0.9832 |
| 33 | Sm | 0.1997 | 0.4029 | 0.1481 |
| 34 | Sm | 0.3184 | 0.0977 | 0.3508 |
| 35 | Yb | 0.4278 | 0.5342 | 0.2366 |
| 36 | Eu | 0.7207 | 0.3880 | 0.2755 |
| 37 | Eu | 0.7934 | 0.3495 | 0.5403 |
| 38 | Eu | 0.6093 | 0.9423 | 0.3907 |
| 39 | Sm | 0.4802 | 0.2621 | 0.1844 |
| 40 | Eu | 0.9068 | 0.7946 | 0.4246 |
| 41 | Yb | 0.7574 | 0.8786 | 0.9027 |
| 42 | Yb | 0.3902 | 0.0509 | 0.6129 |
| 43 | Eu | 0.8697 | 0.3113 | 0.7985 |
| 44 | Sm | 0.6317 | 0.1824 | 0.7131 |
| 45 | Eu | 0.4968 | 0.5055 | 0.5009 |
| 46 | Yb | 0.6438 | 0.4191 | 0.0179 |
| 47 | Eu | 0.2802 | 0.6129 | 0.7240 |
| 48 | Eu | 0.2963 | 0.8524 | 0.0274 |
| 49 | Sm | 0.5081 | 0.7442 | 0.8127 |
| 50 | Sm | 0.4174 | 0.2910 | 0.9313 |
| 51 | Eu | 0.2606 | 0.3746 | 0.4073 |
| 52 | Yb | 0.1700 | 0.1596 | 0.8361 |
| 53 | Yb | 0.1527 | 0.9277 | 0.5128 |
| 54 | Eu | 0.0243 | 0.2413 | 0.3137 |

It was repeated 2×2×1 times, which gives 216 atoms and a box 13.8 Å wide at its narrowest. The time step was 3 fs, set by the lightest atom.

### Heating until it flows

Three independent runs began at 100 K and were heated at 20 K/ps at zero pressure, with the cell free to change size and shape. The first run's table has every element. Each row is a mean over 2 ps. An element's order is the projection of its 20 strongest Bragg amplitudes on those of the crystal at rest, Re Σ F(hkl) F₀(hkl)* / Σ |F₀(hkl)|². Vibration lowers it gently, and melting takes it to 0. Its move is the mean squared shift, in Å², of its atoms' mean positions since two rows before. The order counts as lost from where its mean over the atoms stays under 0.25, which sliding layers or turning groups can bring about too. The box flows from where every element's move stays over 1.5 Å².

| T (K) | Enthalpy (meV/atom) | V (Å³/atom) | Eu order | Yb order | Sm order | Mean order | Eu move | Yb move | Sm move |
| --- | --- | --- | --- | --- | --- | --- | --- | --- | --- |
| 120 | 0.0 | 41.047 | 0.96 | 0.95 | 0.97 | 0.96 | 0.00 | 0.00 | 0.00 |
| 160 | 10.6 | 41.075 | 0.94 | 0.94 | 0.97 | 0.94 | 0.00 | 0.00 | 0.00 |
| 199 | 19.9 | 41.044 | 0.93 | 0.92 | 0.96 | 0.93 | 0.00 | 0.00 | 0.00 |
| 239 | 31.8 | 41.414 | 0.91 | 0.91 | 0.95 | 0.91 | 0.00 | 0.00 | 0.00 |
| 279 | 41.1 | 41.332 | 0.90 | 0.90 | 0.94 | 0.90 | 0.00 | 0.00 | 0.00 |
| 319 | 51.5 | 41.331 | 0.88 | 0.87 | 0.93 | 0.89 | 0.00 | 0.01 | 0.01 |
| 358 | 61.9 | 41.281 | 0.86 | 0.85 | 0.92 | 0.87 | 0.01 | 0.01 | 0.01 |
| 398 | 73.2 | 41.714 | 0.86 | 0.85 | 0.91 | 0.86 | 0.01 | 0.02 | 0.02 |
| 438 | 89.8 | 41.744 | 0.84 | 0.83 | 0.91 | 0.85 | 0.01 | 0.01 | 0.02 |
| 478 | 90.3 | 42.009 | 0.83 | 0.83 | 0.91 | 0.84 | 0.02 | 0.03 | 0.04 |
| 518 | 100.4 | 42.047 | 0.82 | 0.82 | 0.89 | 0.83 | 0.01 | 0.02 | 0.02 |
| 557 | 117.2 | 41.624 | 0.79 | 0.79 | 0.88 | 0.80 | 0.01 | 0.02 | 0.02 |
| 597 | 126.3 | 41.723 | 0.78 | 0.78 | 0.87 | 0.79 | 0.01 | 0.01 | 0.02 |
| 637 | 143.0 | 42.580 | 0.74 | 0.75 | 0.85 | 0.76 | 0.04 | 0.05 | 0.08 |
| 677 | 156.0 | 42.330 | 0.72 | 0.70 | 0.83 | 0.73 | 0.03 | 0.03 | 0.04 |
| 716 | 154.4 | 42.755 | 0.73 | 0.72 | 0.85 | 0.74 | 0.04 | 0.05 | 0.07 |
| 756 | 168.3 | 42.598 | 0.72 | 0.70 | 0.84 | 0.73 | 0.03 | 0.03 | 0.05 |
| 796 | 183.5 | 43.177 | 0.70 | 0.70 | 0.84 | 0.72 | 0.04 | 0.04 | 0.06 |
| 836 | 195.4 | 42.717 | 0.69 | 0.68 | 0.83 | 0.71 | 0.03 | 0.02 | 0.04 |
| 876 | 194.4 | 42.705 | 0.69 | 0.68 | 0.82 | 0.71 | 0.04 | 0.04 | 0.04 |
| 915 | 219.8 | 42.994 | 0.67 | 0.65 | 0.81 | 0.69 | 0.04 | 0.05 | 0.07 |
| 955 | 226.2 | 43.237 | 0.67 | 0.67 | 0.82 | 0.69 | 0.05 | 0.06 | 0.05 |
| 995 | 243.7 | 43.554 | 0.66 | 0.66 | 0.79 | 0.68 | 0.05 | 0.07 | 0.07 |
| 1035 | 234.7 | 43.007 | 0.64 | 0.65 | 0.78 | 0.66 | 0.05 | 0.06 | 0.07 |
| 1074 | 247.1 | 43.771 | 0.63 | 0.64 | 0.78 | 0.66 | 0.05 | 0.07 | 0.05 |
| 1114 | 274.4 | 43.661 | 0.61 | 0.60 | 0.78 | 0.63 | 0.07 | 0.11 | 0.08 |
| 1154 | 293.2 | 43.939 | 0.57 | 0.55 | 0.76 | 0.59 | 0.06 | 0.08 | 0.06 |
| 1194 | 304.5 | 44.205 | 0.58 | 0.57 | 0.74 | 0.60 | 0.06 | 0.07 | 0.06 |
| 1234 | 307.6 | 44.332 | 0.56 | 0.53 | 0.71 | 0.58 | 0.09 | 0.11 | 0.09 |
| 1273 | 318.2 | 44.366 | 0.50 | 0.52 | 0.68 | 0.53 | 0.14 | 0.12 | 0.14 |
| 1313 | 342.0 | 44.613 | 0.49 | 0.47 | 0.69 | 0.51 | 0.13 | 0.16 | 0.14 |
| 1353 | 344.3 | 45.126 | 0.51 | 0.51 | 0.72 | 0.54 | 0.13 | 0.13 | 0.14 |
| 1393 | 363.8 | 44.908 | 0.45 | 0.47 | 0.61 | 0.48 | 0.13 | 0.18 | 0.20 |
| 1433 | 393.6 | 44.980 | 0.40 | 0.40 | 0.62 | 0.43 | 0.25 | 0.25 | 0.27 |
| 1472 | 403.0 | 44.692 | 0.38 | 0.40 | 0.59 | 0.42 | 0.22 | 0.24 | 0.33 |
| 1512 | 442.1 | 46.218 | 0.29 | 0.31 | 0.49 | 0.33 | 1.12 | 0.92 | 1.13 |
| 1552 | 508.0 | 47.456 | 0.07 | 0.07 | 0.17 | 0.08 | 4.44 | 3.91 | 4.89 |
| 1592 | 509.4 | 47.697 | 0.02 | 0.04 | 0.00 | 0.02 | 9.59 | 8.37 | 8.23 |
| 1631 | 527.4 | 47.834 | 0.02 | 0.03 | 0.07 | 0.03 | 10.31 | 8.99 | 8.92 |
| 1671 | 556.7 | 48.605 | 0.00 | 0.00 | 0.04 | 0.01 | 10.64 | 12.49 | 11.76 |
| 1711 | 564.4 | 48.715 | -0.01 | -0.01 | 0.02 | 0.00 | 12.29 | 15.37 | 14.72 |

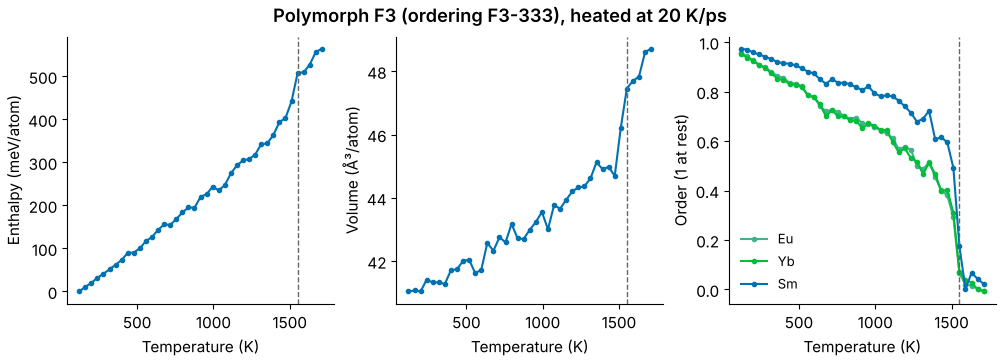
The enthalpy (from the first point), volume and each element's order as polymorph F3 (ordering F3-333) is heated at 20 K/ps in the learned potential. The dashed line, at 1552 K, is where the order's mean over the atoms falls under 0.25 for good.

Heated at 20 K/ps, the crystal lost its order at about 1552 K and flowed from there. A perfect crystal with no surface superheats at this rate, so it would melt below where it flowed.

Another run, with the order's mean over the atoms, and the least move among the elements:

| T (K) | Enthalpy (meV/atom) | V (Å³/atom) | Mean order | Move |
| --- | --- | --- | --- | --- |
| 120 | 0.0 | 41.025 | 0.95 | 0.00 |
| 160 | 9.7 | 41.070 | 0.94 | 0.00 |
| 199 | 20.9 | 41.307 | 0.93 | 0.00 |
| 239 | 29.4 | 41.305 | 0.92 | 0.00 |
| 279 | 42.3 | 41.454 | 0.90 | 0.00 |
| 319 | 54.1 | 41.248 | 0.89 | 0.01 |
| 358 | 59.7 | 41.333 | 0.89 | 0.01 |
| 398 | 71.1 | 42.028 | 0.87 | 0.01 |
| 438 | 83.5 | 41.809 | 0.85 | 0.01 |
| 478 | 102.1 | 42.215 | 0.83 | 0.01 |
| 518 | 102.3 | 41.973 | 0.83 | 0.02 |
| 557 | 116.4 | 42.106 | 0.81 | 0.02 |
| 597 | 124.8 | 42.242 | 0.79 | 0.03 |
| 637 | 138.5 | 42.405 | 0.76 | 0.03 |
| 677 | 149.3 | 42.416 | 0.76 | 0.05 |
| 716 | 155.4 | 42.297 | 0.74 | 0.02 |
| 756 | 168.5 | 42.768 | 0.74 | 0.05 |
| 796 | 182.6 | 43.034 | 0.72 | 0.05 |
| 836 | 185.1 | 42.891 | 0.72 | 0.03 |
| 876 | 203.1 | 43.005 | 0.69 | 0.04 |
| 915 | 214.3 | 43.254 | 0.69 | 0.05 |
| 955 | 235.6 | 43.705 | 0.66 | 0.05 |
| 995 | 244.7 | 43.867 | 0.60 | 0.07 |
| 1035 | 261.8 | 44.344 | 0.56 | 0.14 |
| 1074 | 251.8 | 43.670 | 0.62 | 0.07 |
| 1114 | 269.8 | 42.937 | 0.59 | 0.07 |
| 1154 | 269.3 | 43.129 | 0.57 | 0.06 |
| 1194 | 302.0 | 44.383 | 0.52 | 0.17 |
| 1234 | 295.6 | 44.406 | 0.58 | 0.11 |
| 1273 | 307.2 | 44.002 | 0.56 | 0.13 |
| 1313 | 337.4 | 44.072 | 0.55 | 0.11 |
| 1353 | 348.2 | 44.658 | 0.51 | 0.16 |
| 1393 | 371.6 | 45.395 | 0.43 | 0.24 |
| 1433 | 426.3 | 46.398 | 0.34 | 0.80 |
| 1472 | 485.1 | 47.402 | 0.15 | 3.41 |
| 1512 | 478.0 | 47.702 | 0.05 | 5.71 |
| 1552 | 494.0 | 47.378 | 0.01 | 4.93 |
| 1592 | 509.3 | 47.075 | 0.01 | 7.02 |
| 1631 | 533.1 | 47.897 | 0.01 | 7.65 |
| 1671 | 544.1 | 47.785 | 0.00 | 8.31 |

Another run, with the order's mean over the atoms, and the least move among the elements:

| T (K) | Enthalpy (meV/atom) | V (Å³/atom) | Mean order | Move |
| --- | --- | --- | --- | --- |
| 120 | 0.0 | 41.222 | 0.96 | 0.00 |
| 160 | 9.8 | 41.300 | 0.94 | 0.00 |
| 199 | 22.3 | 41.351 | 0.93 | 0.00 |
| 239 | 31.0 | 40.967 | 0.92 | 0.00 |
| 279 | 42.1 | 41.037 | 0.90 | 0.00 |
| 319 | 52.2 | 41.515 | 0.90 | 0.00 |
| 358 | 60.6 | 41.571 | 0.89 | 0.01 |
| 398 | 78.1 | 41.851 | 0.87 | 0.01 |
| 438 | 91.8 | 41.745 | 0.85 | 0.01 |
| 478 | 98.9 | 42.052 | 0.83 | 0.01 |
| 518 | 107.4 | 42.452 | 0.82 | 0.01 |
| 557 | 121.3 | 42.334 | 0.78 | 0.02 |
| 597 | 130.9 | 42.432 | 0.77 | 0.03 |
| 637 | 134.6 | 42.443 | 0.79 | 0.02 |
| 677 | 150.4 | 42.336 | 0.78 | 0.03 |
| 716 | 166.3 | 42.458 | 0.76 | 0.02 |
| 756 | 182.7 | 42.560 | 0.73 | 0.03 |
| 796 | 191.1 | 43.214 | 0.71 | 0.05 |
| 836 | 194.1 | 42.953 | 0.73 | 0.04 |
| 876 | 204.2 | 42.921 | 0.71 | 0.03 |
| 915 | 218.4 | 43.026 | 0.69 | 0.05 |
| 955 | 224.2 | 43.237 | 0.64 | 0.05 |
| 995 | 236.5 | 43.058 | 0.65 | 0.04 |
| 1035 | 250.6 | 43.909 | 0.63 | 0.09 |
| 1074 | 261.6 | 44.298 | 0.62 | 0.08 |
| 1114 | 271.5 | 43.787 | 0.60 | 0.12 |
| 1154 | 273.6 | 42.954 | 0.62 | 0.06 |
| 1194 | 298.8 | 43.681 | 0.58 | 0.12 |
| 1234 | 297.8 | 44.203 | 0.58 | 0.06 |
| 1273 | 315.6 | 44.604 | 0.56 | 0.12 |
| 1313 | 336.4 | 44.881 | 0.54 | 0.11 |
| 1353 | 367.8 | 45.093 | 0.46 | 0.22 |
| 1393 | 356.2 | 45.348 | 0.54 | 0.12 |
| 1433 | 401.2 | 45.643 | 0.48 | 0.21 |
| 1472 | 423.7 | 45.961 | 0.39 | 0.44 |
| 1512 | 483.3 | 46.693 | 0.18 | 2.13 |
| 1552 | 514.4 | 47.456 | 0.02 | 6.05 |
| 1592 | 540.4 | 47.752 | 0.01 | 8.05 |
| 1631 | 539.2 | 47.349 | 0.00 | 8.53 |
| 1671 | 560.7 | 47.872 | 0.01 | 9.72 |
| 1711 | 558.8 | 48.939 | 0.01 | 11.51 |

Read in the same way, the runs give:

| Run | Order lost (K) | Flows (K) |
| --- | --- | --- |
| 1 | 1552 | 1552 |
| 2 | 1472 | 1472 |
| 3 | 1512 | 1512 |

Over 3 independent heating runs the order was lost at 1512 ± 23 K. That error is the runs' scatter, and leaves out the potential's own. It is the standard error of the mean, or half the step between rows if that is larger.

### The crystal beside its own melt

A second copy of the box was melted, and cooled to 1070 K. That melt and the crystal were each followed there for 8 ps at zero pressure. The enthalpy is from the crystal at rest. Errors are from five blocks, and are doubled, since blocks so short are correlated.

|  | Enthalpy (meV/atom) | V (Å³/atom) |
| --- | --- | --- |
| Crystal | 298.1 ± 10.0 | 44.080 ± 0.204 |
| Melt | 383.2 ± 5.9 | 45.686 ± 0.319 |

So the heat of melting at that temperature is 383.2 − 298.1 = 85 ± 12 meV per atom, and the volume changes by 45.686/44.080 − 1 = 4%. A melt that is thick at that temperature may not have had time to settle, which those errors leave out.

A surface takes away the barrier to melting, so such a melt was stacked on a slab of the crystal 28.1 Å thick, cut across the c axis where that leaves the least dipole. That gave 648 atoms, 44.0 Å long, with two interfaces of 674 Å². Copies settled for 4 ps at each temperature and then ran for 40 ps at zero pressure. Melting takes up heat and freezing gives it out, so the enthalpy shows which side grows. The table has it in meV per atom, from the mean of each run's first three values.

| Time (ps) | 870 K | 980 K | 1090 K | 1190 K | 1300 K | 1410 K |
| --- | --- | --- | --- | --- | --- | --- |
| 1 | 5.5 | 7.1 | 3.2 | -10.6 | 0.5 | -4.5 |
| 3 | -2.7 | 0.9 | 5.5 | -1.2 | -0.1 | -4.2 |
| 5 | -2.9 | -7.9 | -8.6 | 11.8 | -0.4 | 8.7 |
| 7 | -11.6 | -14.0 | -14.3 | 15.4 | 3.1 | 16.1 |
| 9 | -15.0 | -17.8 | -28.2 | 11.9 | 10.4 | 7.2 |
| 11 | -13.7 | -23.0 | -36.2 | 27.9 | 13.3 | 5.1 |
| 13 | -21.2 | -25.0 | -27.7 | 16.2 | 9.1 | 9.3 |
| 15 | -18.3 | -25.3 | -30.7 | 16.6 | 15.3 | 8.2 |
| 17 | -13.0 | -34.4 | -34.3 | 13.1 | 28.3 | 8.4 |
| 19 | -10.5 | -31.4 | -39.2 | 16.5 | 10.3 | 4.8 |
| 21 | -17.6 | -32.1 | -44.6 | 22.1 | 6.7 | 2.3 |
| 23 | -17.2 | -31.5 | -41.8 | 13.3 | 3.1 | 2.9 |
| 25 | -17.2 | -32.8 | -41.3 | 12.9 | 7.1 | 5.6 |
| 27 | -17.2 | -40.1 | -40.1 | 16.7 | 13.4 | 7.2 |
| 29 | -18.8 | -41.1 | -49.3 | 23.7 | 12.2 | 9.8 |
| 31 | -19.8 | -35.4 | -46.0 | 24.7 | 9.4 | -3.1 |
| 33 | -18.0 | -40.7 | -37.8 | 16.9 | 11.4 | 9.3 |
| 35 | -17.0 | -32.5 | -38.1 | 26.5 | 4.8 | 23.7 |
| 37 | -17.2 | -38.5 | -39.6 | 30.8 | 7.4 | 6.5 |
| 39 | -19.6 | -34.7 | -36.8 | 24.4 | 12.1 | 7.0 |

The mean of the last three values, over the heat of melting of 85 meV per atom, is the run's rise, which is about the share of the box that melted between those times. It misses what melted sooner, so it can be small in a hot run whose slab has gone. Its error is from the scatter between successive values, taken 1.6 times since they are correlated. The table also gives the share of each element's atoms in the slab that ended within 1.5 Å of where they began, and the share of the melt's atoms within 0.7 Å of the crystal's lattice, carried on beyond its faces, at the start and at the end. A run melts if its rise is over 6% and over twice its error. If instead no element kept 30% of its places, its slab counts as gone, by melting while it settled, provided that a colder run melted. Otherwise it has only left its places, as sliding would do too. It grows if half the melt ends on the lattice, or if the enthalpy fell by 6% and the share on the lattice rose by 10 points, since a cold melt also gives out heat by relaxing.

| T (K) | Rise (%) | Eu kept (%) | Yb kept (%) | Sm kept (%) | Melt on the lattice (%) | Verdict |
| --- | --- | --- | --- | --- | --- | --- |
| 870 | -21 ± 4 | 94 | 94 | 95 | 8 to 44 | grows |
| 980 | -41 ± 5 | 98 | 96 | 98 | 3 to 41 | grows |
| 1090 | -45 ± 7 | 81 | 80 | 83 | 4 to 42 | grows |
| 1190 | 32 ± 8 | 2 | 1 | 0 | 1 to 1 | melts |
| 1300 | 10 ± 7 | 0 | 4 | 0 | 1 to 2 | slab gone |
| 1410 | 15 ± 9 | 1 | 0 | 2 | 0 to 1 | slab gone |

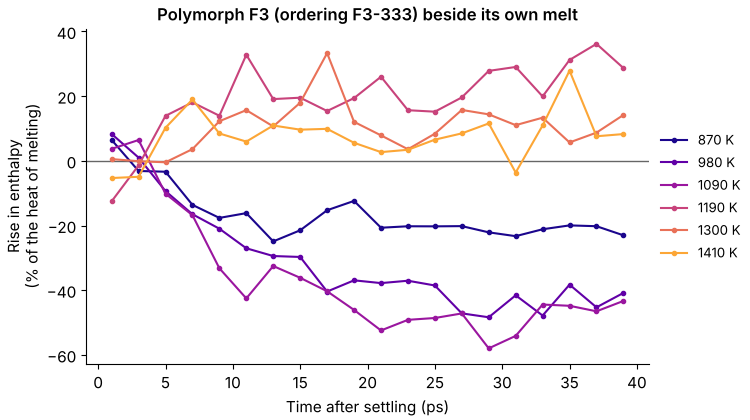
The enthalpy of a box of polymorph F3 (ordering F3-333) and its melt against time, at 6 temperatures, from each run's start and as a share of the heat of melting. A rising line is melting, and a falling one is growth or a relaxing melt. A level line is a slab that neither melts nor grows, or one that has already gone. At 1300 and 1410 K the slab had gone, but any rise from the run's start to its end is too small or too uncertain to show by itself that it melted.

Beside its own melt it grew at 1090 K and melted from 1190 K, so the potential's melting point lies between the two. A complex crystal grows far more slowly than it melts, and a slab this thin can melt a little below the bulk. This is melting to a liquid of the same composition, and a real sample may first split into other compounds, which takes longer than any of these runs.

### Runs at fixed temperatures

Independent runs began from the crystal at rest. Each settled for 10 ps and was measured for 20 ps at zero pressure, and then ran for 20 ps in its mean cell with a weak thermostat, so that the vibrations are undisturbed. The temperatures were chosen from the runs above. The enthalpy is measured from the crystal at rest, and errors are from five blocks.

| T set (K) | T found (K) | Enthalpy (meV/atom) | V (Å³/atom) | a (Å) | b (Å) | c (Å) | α (°) | β (°) | γ (°) |
| --- | --- | --- | --- | --- | --- | --- | --- | --- | --- |
| 300 | 307 | 81.0 ± 0.3 | 41.525 ± 0.058 | 12.924 ± 0.018 | 13.117 ± 0.026 | 14.254 ± 0.033 | 75.53 ± 0.15 | 85.04 ± 0.29 | 73.46 ± 0.21 |
| 500 | 496 | 132.1 ± 1.5 | 41.987 ± 0.046 | 12.947 ± 0.032 | 13.059 ± 0.017 | 14.439 ± 0.024 | 75.09 ± 0.35 | 86.37 ± 0.35 | 74.04 ± 0.12 |
| 700 | 686 | 184.4 ± 0.7 | 42.562 ± 0.115 | 13.128 ± 0.058 | 13.190 ± 0.030 | 14.445 ± 0.033 | 74.35 ± 0.14 | 85.12 ± 0.19 | 72.66 ± 0.47 |
| 900 | 897 | 245.0 ± 2.4 | 43.409 ± 0.180 | 13.161 ± 0.029 | 13.294 ± 0.035 | 14.470 ± 0.018 | 74.91 ± 0.17 | 85.51 ± 0.33 | 73.57 ± 0.24 |
| 1100 | 1112 | 306.5 ± 2.9 | 43.821 ± 0.188 | 13.125 ± 0.028 | 13.269 ± 0.032 | 14.570 ± 0.048 | 75.81 ± 0.38 | 85.74 ± 0.14 | 74.19 ± 0.14 |

A run that is still changing shows a drift. These are successive tenths of each measured stretch, as the enthalpy in meV per atom and V in Å³ per atom.

| Tenth | 300 K | 500 K | 700 K | 900 K | 1100 K |
| --- | --- | --- | --- | --- | --- |
| 1 | 83.1, 41.170 | 133.9, 41.901 | 180.1, 42.498 | 244.0, 43.724 | 302.4, 43.106 |
| 2 | 80.4, 41.609 | 123.5, 41.852 | 186.9, 42.239 | 246.7, 43.880 | 314.0, 43.426 |
| 3 | 79.2, 41.666 | 130.7, 42.024 | 184.2, 42.829 | 255.9, 43.861 | 309.8, 44.167 |
| 4 | 81.7, 41.437 | 134.7, 42.047 | 182.9, 42.994 | 252.6, 43.820 | 298.3, 43.425 |
| 5 | 83.6, 41.678 | 125.4, 42.107 | 185.4, 42.636 | 247.7, 43.180 | 314.1, 43.308 |
| 6 | 77.3, 41.639 | 132.8, 41.653 | 180.9, 42.630 | 236.3, 42.930 | 311.2, 43.919 |
| 7 | 76.7, 41.623 | 140.3, 42.030 | 190.0, 42.827 | 234.9, 43.084 | 310.5, 44.271 |
| 8 | 84.4, 41.649 | 133.4, 42.041 | 183.0, 42.458 | 248.5, 42.884 | 312.4, 43.854 |
| 9 | 85.7, 41.378 | 134.5, 42.051 | 185.0, 42.064 | 241.9, 43.569 | 302.1, 44.440 |
| 10 | 77.5, 41.395 | 132.1, 42.167 | 186.2, 42.444 | 241.5, 43.156 | 290.9, 44.290 |

Straight lines were put through the runs at 300, 500, 700, 900 and 1100 K. They take the two coldest runs, and further ones for as long as the framework stands, no element diffuses and the relaxed frame stays within 3 meV per atom of the coldest's (below). A line's slope is Σ (T − T̄) y / Σ (T − T̄)², where T is the temperature found and Σ (T − T̄)² = 404813 K². With y = ln V, the volume's expansion is 28.365/404813 = 70 ± 5 × 10⁻⁶/K. The same for a, b and c gives 23 ± 8, 20 ± 7 and 23 ± 6 × 10⁻⁶/K. With y the enthalpy in meV, the heat capacity is 113593/404813 = 0.2806 meV/K per atom, or 3.26 ± 0.04 k. The errors are from the blocks' errors, or from the points' scatter about the line where that is larger. These are means over that range with classical nuclei, and a classical harmonic crystal has exactly 3 k.

### Whether it survives

The last frame of each run was relaxed at 0 K, cell and all. A crystal that only vibrated returns to its starting energy, one that gathered defects ends above it, and an end below it is a lower structure or distortion that this box can hold. The framework counts as standing if the order's mean over the atoms is over 0.2 and some element's is over 0.3.

| T (K) | Eu order | Yb order | Sm order | Mean order | Relaxed energy (meV/atom) | Relaxed V (Å³/atom) | Atoms off their sites |
| --- | --- | --- | --- | --- | --- | --- | --- |
| 300 | 0.89 | 0.89 | 0.94 | 0.90 | 0.0 | 40.859 | 0 |
| 500 | 0.81 | 0.81 | 0.90 | 0.82 | 0.0 | 40.860 | 0 |
| 700 | 0.74 | 0.74 | 0.86 | 0.76 | 0.0 | 40.861 | 0 |
| 900 | 0.69 | 0.70 | 0.83 | 0.71 | 0.0 | 40.855 | 0 |
| 1100 | 0.60 | 0.61 | 0.77 | 0.63 | 0.0 | 40.862 | 0 |

The framework stood for 50 ps at 300, 500, 700, 900 and 1100 K. Relaxed at 0 K, the last frame from 300, 500, 700, 900 and 1100 K returned to the starting structure. No element's own diffusion was resolved while the framework stood.

### Thermal motion

The atoms' paths were followed over the last 40 ps of each run.

The mean squared displacement of Eu, in Å²:

| Time (ps) | 300 K | 500 K | 700 K | 900 K | 1100 K |
| --- | --- | --- | --- | --- | --- |
| 0.05 | 0.013 | 0.021 | 0.029 | 0.038 | 0.047 |
| 0.10 | 0.046 | 0.075 | 0.105 | 0.138 | 0.170 |
| 0.15 | 0.089 | 0.146 | 0.205 | 0.271 | 0.333 |
| 0.26 | 0.157 | 0.259 | 0.373 | 0.499 | 0.626 |
| 0.46 | 0.177 | 0.295 | 0.449 | 0.600 | 0.799 |
| 0.77 | 0.184 | 0.310 | 0.491 | 0.655 | 0.869 |
| 1.33 | 0.171 | 0.299 | 0.440 | 0.600 | 0.785 |
| 2.29 | 0.150 | 0.259 | 0.412 | 0.545 | 0.733 |
| 3.98 | 0.170 | 0.272 | 0.393 | 0.576 | 0.758 |
| 6.02 | 0.167 | 0.274 | 0.441 | 0.548 | 0.750 |
| 8.01 | 0.157 | 0.272 | 0.413 | 0.560 | 0.742 |
| 10.00 | 0.155 | 0.266 | 0.425 | 0.565 | 0.761 |
| 11.98 | 0.159 | 0.255 | 0.412 | 0.613 | 0.737 |
| 13.97 | 0.162 | 0.268 | 0.416 | 0.567 | 0.754 |
| 16.01 | 0.163 | 0.258 | 0.414 | 0.567 | 0.730 |

The mean squared displacement of Yb, in Å²:

| Time (ps) | 300 K | 500 K | 700 K | 900 K | 1100 K |
| --- | --- | --- | --- | --- | --- |
| 0.05 | 0.011 | 0.019 | 0.026 | 0.033 | 0.042 |
| 0.10 | 0.041 | 0.068 | 0.095 | 0.122 | 0.153 |
| 0.15 | 0.081 | 0.133 | 0.188 | 0.242 | 0.305 |
| 0.26 | 0.153 | 0.252 | 0.364 | 0.473 | 0.599 |
| 0.46 | 0.193 | 0.321 | 0.486 | 0.639 | 0.827 |
| 0.77 | 0.209 | 0.347 | 0.536 | 0.690 | 0.885 |
| 1.33 | 0.180 | 0.312 | 0.462 | 0.628 | 0.792 |
| 2.29 | 0.161 | 0.275 | 0.425 | 0.563 | 0.745 |
| 3.98 | 0.179 | 0.295 | 0.424 | 0.606 | 0.771 |
| 6.02 | 0.178 | 0.289 | 0.462 | 0.580 | 0.780 |
| 8.01 | 0.169 | 0.298 | 0.441 | 0.583 | 0.747 |
| 10.00 | 0.161 | 0.285 | 0.463 | 0.574 | 0.779 |
| 11.98 | 0.163 | 0.270 | 0.435 | 0.627 | 0.752 |
| 13.97 | 0.171 | 0.290 | 0.431 | 0.602 | 0.726 |
| 16.01 | 0.176 | 0.274 | 0.415 | 0.597 | 0.723 |

The mean squared displacement of Sm, in Å²:

| Time (ps) | 300 K | 500 K | 700 K | 900 K | 1100 K |
| --- | --- | --- | --- | --- | --- |
| 0.05 | 0.013 | 0.021 | 0.029 | 0.039 | 0.047 |
| 0.10 | 0.047 | 0.076 | 0.106 | 0.140 | 0.172 |
| 0.15 | 0.091 | 0.148 | 0.206 | 0.274 | 0.337 |
| 0.26 | 0.162 | 0.268 | 0.378 | 0.506 | 0.631 |
| 0.46 | 0.195 | 0.316 | 0.462 | 0.613 | 0.797 |
| 0.77 | 0.211 | 0.353 | 0.516 | 0.687 | 0.883 |
| 1.33 | 0.186 | 0.334 | 0.448 | 0.604 | 0.802 |
| 2.29 | 0.168 | 0.283 | 0.412 | 0.557 | 0.742 |
| 3.98 | 0.189 | 0.301 | 0.425 | 0.582 | 0.793 |
| 6.02 | 0.184 | 0.303 | 0.441 | 0.559 | 0.765 |
| 8.01 | 0.171 | 0.309 | 0.428 | 0.580 | 0.720 |
| 10.00 | 0.178 | 0.284 | 0.432 | 0.575 | 0.785 |
| 11.98 | 0.173 | 0.277 | 0.435 | 0.610 | 0.770 |
| 13.97 | 0.176 | 0.295 | 0.443 | 0.555 | 0.751 |
| 16.01 | 0.181 | 0.268 | 0.414 | 0.610 | 0.735 |

U is the variance of an atom's position along one direction, for the atoms that kept to one site, with their mean position over each picosecond within 1 Å of it, and B = 8π²U is the thermal factor that diffraction would measure. Their errors are from the scatter among copies of one site, and from how far the run was off its temperature, and are doubled, since the copies don't move independently. The counts and the furthest move compare an atom's mean position in the last picosecond with that in the first, so they leave out vibration and fast turning. D is a sixth of the slope of the mean squared displacement, between a tenth and four tenths of the run. It is resolved if it's over three times its error, from resampling the atoms, and ten atoms went beyond 2 Å, or if it's over twice its error and five went beyond 6 Å. The element then diffuses if two went beyond 6 Å, and otherwise D is an upper limit. Short of that, it changes place if any atom went beyond 2 Å, and strays if over a quarter of its atoms didn't keep to one site. Otherwise it vibrates, off its site if half its atoms ended over 0.5 Å from any.

| T (K) | Element | Atoms | Kept one site | Median from a site (Å) | U (Å²) | B (Å²) | Over 2 Å | Over 6 Å | Furthest (Å) | D (cm²/s) | Verdict |
| --- | --- | --- | --- | --- | --- | --- | --- | --- | --- | --- | --- |
| 300 | Eu | 120 | 120 | 0.10 | 0.0262 ± 0.0013 | 2.07 ± 0.10 | 0 | 0 | 0.3 | not resolved | vibrates |
| 300 | Yb | 64 | 64 | 0.09 | 0.0281 ± 0.0014 | 2.21 ± 0.11 | 0 | 0 | 0.4 | not resolved | vibrates |
| 300 | Sm | 32 | 32 | 0.10 | 0.0290 ± 0.0015 | 2.29 ± 0.12 | 0 | 0 | 0.4 | not resolved | vibrates |
| 500 | Eu | 120 | 120 | 0.20 | 0.0449 ± 0.0008 | 3.54 ± 0.07 | 0 | 0 | 0.6 | not resolved | vibrates |
| 500 | Yb | 64 | 64 | 0.17 | 0.0477 ± 0.0010 | 3.77 ± 0.08 | 0 | 0 | 0.6 | not resolved | vibrates |
| 500 | Sm | 32 | 32 | 0.14 | 0.0493 ± 0.0013 | 3.90 ± 0.10 | 0 | 0 | 0.6 | not resolved | vibrates |
| 700 | Eu | 120 | 120 | 0.18 | 0.0687 ± 0.0029 | 5.42 ± 0.23 | 0 | 0 | 0.5 | not resolved | vibrates |
| 700 | Yb | 64 | 64 | 0.16 | 0.0725 ± 0.0032 | 5.73 ± 0.25 | 0 | 0 | 0.5 | not resolved | vibrates |
| 700 | Sm | 32 | 32 | 0.17 | 0.0710 ± 0.0032 | 5.60 ± 0.26 | 0 | 0 | 0.5 | not resolved | vibrates |
| 900 | Eu | 120 | 120 | 0.20 | 0.0934 ± 0.0013 | 7.38 ± 0.10 | 0 | 0 | 0.6 | not resolved | vibrates |
| 900 | Yb | 64 | 64 | 0.22 | 0.0970 ± 0.0020 | 7.66 ± 0.16 | 0 | 0 | 0.6 | not resolved | vibrates |
| 900 | Sm | 32 | 32 | 0.23 | 0.0964 ± 0.0028 | 7.61 ± 0.22 | 0 | 0 | 0.7 | not resolved | vibrates |
| 1100 | Eu | 120 | 120 | 0.26 | 0.1242 ± 0.0031 | 9.80 ± 0.24 | 0 | 0 | 0.8 | not resolved | vibrates |
| 1100 | Yb | 64 | 64 | 0.27 | 0.1261 ± 0.0040 | 9.95 ± 0.31 | 0 | 0 | 0.9 | not resolved | vibrates |
| 1100 | Sm | 32 | 32 | 0.30 | 0.1263 ± 0.0039 | 9.97 ± 0.31 | 0 | 0 | 0.9 | not resolved | vibrates |

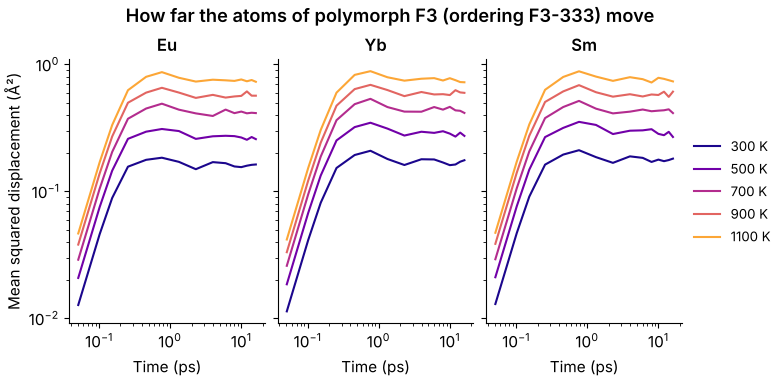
Each element's mean squared displacement against time in polymorph F3 (ordering F3-333), with no defects put in. A level line is bounded motion, such as vibration or a group's turning, and one that keeps rising is hopping, diffusion or the sliding of layers or chains.

### Radial distributions

g(r) is the density of one element's atoms at a distance r from another's, over their mean density. It was gathered in the mean cell in steps of 0.05 Å, and is printed in steps of 0.1 Å from the first that isn't empty.

At 300 K:

| r (Å) | Eu–Eu | Eu–Yb | Eu–Sm | Yb–Yb | Yb–Sm | Sm–Sm |
| --- | --- | --- | --- | --- | --- | --- |
| 3.15 | 0 | 0 | 0 | 0.01 | 0 | 0.09 |
| 3.25 | 0 | 0 | 0.01 | 0.05 | 0.05 | 0.32 |
| 3.35 | 0.03 | 0.05 | 0.07 | 0.34 | 0.27 | 1.16 |
| 3.45 | 0.28 | 0.47 | 0.36 | 1.50 | 1.28 | 3.65 |
| 3.55 | 1.06 | 1.62 | 1.21 | 2.95 | 3.36 | 7.30 |
| 3.65 | 2.86 | 3.64 | 2.24 | 4.43 | 5.03 | 8.04 |
| 3.75 | 4.53 | 4.99 | 3.33 | 4.10 | 4.76 | 8.40 |
| 3.85 | 4.79 | 4.33 | 3.15 | 2.88 | 3.54 | 5.88 |
| 3.95 | 3.64 | 2.96 | 2.37 | 1.69 | 2.35 | 3.59 |
| 4.05 | 2.57 | 1.82 | 1.76 | 1.75 | 1.85 | 2.36 |
| 4.15 | 2.04 | 1.38 | 1.62 | 1.82 | 1.52 | 2.25 |
| 4.25 | 2.09 | 1.31 | 1.63 | 1.94 | 1.78 | 1.80 |
| 4.35 | 2.08 | 1.40 | 1.55 | 2.20 | 1.49 | 1.64 |
| 4.45 | 1.75 | 1.21 | 1.29 | 1.90 | 1.25 | 1.34 |
| 4.55 | 1.29 | 0.99 | 1.08 | 1.49 | 1.01 | 0.79 |
| 4.65 | 0.85 | 0.66 | 0.69 | 1.13 | 0.73 | 0.49 |
| 4.75 | 0.44 | 0.37 | 0.44 | 0.63 | 0.51 | 0.23 |
| 4.85 | 0.21 | 0.21 | 0.24 | 0.33 | 0.28 | 0.12 |
| 4.95 | 0.10 | 0.09 | 0.11 | 0.12 | 0.16 | 0.05 |
| 5.05 | 0.03 | 0.03 | 0.05 | 0.07 | 0.08 | 0.01 |
| 5.15 | 0.01 | 0.01 | 0.02 | 0.01 | 0.04 | 0 |
| 5.25 | 0.01 | 0 | 0.01 | 0 | 0.02 | 0 |
| 5.35 | 0 | 0 | 0.01 | 0 | 0.03 | 0 |
| 5.45 | 0.01 | 0.02 | 0.03 | 0.01 | 0.06 | 0.02 |
| 5.55 | 0.04 | 0.05 | 0.08 | 0.06 | 0.10 | 0.04 |
| 5.65 | 0.13 | 0.16 | 0.19 | 0.14 | 0.36 | 0.12 |
| 5.75 | 0.30 | 0.35 | 0.44 | 0.31 | 0.66 | 0.18 |
| 5.85 | 0.61 | 0.71 | 0.78 | 0.57 | 1.03 | 0.41 |
| 5.95 | 1.06 | 1.18 | 1.24 | 0.86 | 1.40 | 0.84 |

At 500 K:

| r (Å) | Eu–Eu | Eu–Yb | Eu–Sm | Yb–Yb | Yb–Sm | Sm–Sm |
| --- | --- | --- | --- | --- | --- | --- |
| 3.05 | 0 | 0 | 0 | 0 | 0.01 | 0.03 |
| 3.15 | 0 | 0.01 | 0.02 | 0.04 | 0.02 | 0.17 |
| 3.25 | 0.02 | 0.06 | 0.06 | 0.14 | 0.12 | 0.44 |
| 3.35 | 0.16 | 0.26 | 0.19 | 0.73 | 0.60 | 1.69 |
| 3.45 | 0.62 | 0.88 | 0.60 | 1.71 | 1.59 | 3.63 |
| 3.55 | 1.47 | 1.84 | 1.40 | 3.06 | 3.20 | 5.72 |
| 3.65 | 2.76 | 3.25 | 2.10 | 3.32 | 3.93 | 7.67 |
| 3.75 | 3.81 | 3.86 | 2.84 | 3.48 | 4.34 | 6.86 |
| 3.85 | 4.08 | 3.84 | 2.78 | 2.93 | 3.57 | 6.30 |
| 3.95 | 3.67 | 3.11 | 2.48 | 2.46 | 2.93 | 4.04 |
| 4.05 | 2.89 | 2.29 | 2.01 | 1.75 | 2.26 | 3.22 |
| 4.15 | 2.39 | 1.76 | 1.81 | 1.92 | 1.71 | 2.61 |
| 4.25 | 2.09 | 1.45 | 1.49 | 1.82 | 1.55 | 1.64 |
| 4.35 | 1.69 | 1.24 | 1.33 | 1.70 | 1.38 | 1.46 |
| 4.45 | 1.51 | 1.11 | 1.09 | 1.65 | 1.07 | 1.32 |
| 4.55 | 1.20 | 0.84 | 0.96 | 1.37 | 1.05 | 0.82 |
| 4.65 | 0.88 | 0.67 | 0.76 | 1.20 | 0.74 | 0.64 |
| 4.75 | 0.63 | 0.50 | 0.56 | 0.71 | 0.55 | 0.48 |
| 4.85 | 0.42 | 0.31 | 0.36 | 0.58 | 0.39 | 0.23 |
| 4.95 | 0.24 | 0.19 | 0.24 | 0.36 | 0.25 | 0.15 |
| 5.05 | 0.13 | 0.10 | 0.13 | 0.22 | 0.15 | 0.11 |
| 5.15 | 0.08 | 0.06 | 0.08 | 0.11 | 0.06 | 0.07 |
| 5.25 | 0.04 | 0.04 | 0.05 | 0.07 | 0.05 | 0.02 |
| 5.35 | 0.04 | 0.04 | 0.06 | 0.05 | 0.05 | 0 |
| 5.45 | 0.06 | 0.07 | 0.08 | 0.05 | 0.10 | 0.05 |
| 5.55 | 0.12 | 0.15 | 0.17 | 0.10 | 0.24 | 0.13 |
| 5.65 | 0.22 | 0.29 | 0.33 | 0.20 | 0.43 | 0.24 |
| 5.75 | 0.41 | 0.51 | 0.53 | 0.40 | 0.63 | 0.35 |
| 5.85 | 0.66 | 0.76 | 0.77 | 0.59 | 0.96 | 0.54 |
| 5.95 | 0.93 | 1.09 | 1.10 | 0.79 | 1.22 | 0.58 |

At 700 K:

| r (Å) | Eu–Eu | Eu–Yb | Eu–Sm | Yb–Yb | Yb–Sm | Sm–Sm |
| --- | --- | --- | --- | --- | --- | --- |
| 2.95 | 0 | 0 | 0 | 0.01 | 0.01 | 0.03 |
| 3.05 | 0 | 0 | 0 | 0.02 | 0.01 | 0 |
| 3.15 | 0.01 | 0.02 | 0.03 | 0.13 | 0.06 | 0.67 |
| 3.25 | 0.10 | 0.12 | 0.15 | 0.37 | 0.34 | 0.88 |
| 3.35 | 0.33 | 0.48 | 0.39 | 0.95 | 0.91 | 2.05 |
| 3.45 | 0.84 | 1.04 | 0.71 | 1.69 | 1.87 | 4.15 |
| 3.55 | 1.65 | 1.94 | 1.41 | 2.59 | 2.72 | 5.65 |
| 3.65 | 2.54 | 2.84 | 2.04 | 2.98 | 3.23 | 5.76 |
| 3.75 | 3.42 | 3.35 | 2.49 | 3.33 | 3.85 | 6.03 |
| 3.85 | 3.65 | 3.50 | 2.51 | 2.78 | 3.76 | 5.63 |
| 3.95 | 3.41 | 3.06 | 2.46 | 2.60 | 2.88 | 4.77 |
| 4.05 | 2.99 | 2.52 | 2.11 | 2.23 | 2.37 | 3.84 |
| 4.15 | 2.56 | 1.88 | 1.76 | 1.95 | 1.88 | 3.05 |
| 4.25 | 2.13 | 1.63 | 1.53 | 1.74 | 1.56 | 1.94 |
| 4.35 | 1.71 | 1.29 | 1.30 | 1.51 | 1.43 | 1.50 |
| 4.45 | 1.46 | 1.05 | 1.04 | 1.35 | 1.05 | 0.91 |
| 4.55 | 1.15 | 0.85 | 0.89 | 1.26 | 0.95 | 0.96 |
| 4.65 | 0.89 | 0.64 | 0.72 | 1.00 | 0.72 | 0.55 |
| 4.75 | 0.65 | 0.49 | 0.57 | 1.00 | 0.58 | 0.44 |
| 4.85 | 0.52 | 0.36 | 0.45 | 0.64 | 0.45 | 0.32 |
| 4.95 | 0.38 | 0.26 | 0.34 | 0.52 | 0.35 | 0.16 |
| 5.05 | 0.24 | 0.19 | 0.26 | 0.31 | 0.23 | 0.23 |
| 5.15 | 0.16 | 0.14 | 0.15 | 0.25 | 0.20 | 0.19 |
| 5.25 | 0.13 | 0.11 | 0.13 | 0.19 | 0.18 | 0.06 |
| 5.35 | 0.12 | 0.12 | 0.12 | 0.12 | 0.16 | 0.10 |
| 5.45 | 0.14 | 0.17 | 0.17 | 0.17 | 0.22 | 0.09 |
| 5.55 | 0.21 | 0.25 | 0.25 | 0.20 | 0.33 | 0.15 |
| 5.65 | 0.29 | 0.36 | 0.42 | 0.27 | 0.47 | 0.26 |
| 5.75 | 0.47 | 0.52 | 0.53 | 0.37 | 0.68 | 0.30 |
| 5.85 | 0.61 | 0.74 | 0.76 | 0.57 | 0.80 | 0.48 |
| 5.95 | 0.83 | 0.94 | 0.96 | 0.76 | 1.02 | 0.63 |

At 900 K:

| r (Å) | Eu–Eu | Eu–Yb | Eu–Sm | Yb–Yb | Yb–Sm | Sm–Sm |
| --- | --- | --- | --- | --- | --- | --- |
| 2.85 | 0 | 0 | 0 | 0 | 0.01 | 0.04 |
| 2.95 | 0 | 0 | 0 | 0.02 | 0 | 0.10 |
| 3.05 | 0.02 | 0.01 | 0.03 | 0.02 | 0.06 | 0.35 |
| 3.15 | 0.05 | 0.04 | 0.09 | 0.22 | 0.20 | 0.75 |
| 3.25 | 0.22 | 0.22 | 0.27 | 0.46 | 0.40 | 1.38 |
| 3.35 | 0.49 | 0.60 | 0.42 | 0.98 | 0.98 | 2.49 |
| 3.45 | 1.00 | 1.21 | 0.89 | 1.59 | 1.65 | 3.28 |
| 3.55 | 1.71 | 1.86 | 1.54 | 2.36 | 2.55 | 4.60 |
| 3.65 | 2.36 | 2.61 | 1.87 | 2.72 | 3.21 | 5.69 |
| 3.75 | 3.01 | 3.01 | 2.15 | 3.03 | 3.36 | 5.96 |
| 3.85 | 3.21 | 3.16 | 2.40 | 2.95 | 3.48 | 5.56 |
| 3.95 | 3.21 | 2.90 | 2.30 | 2.70 | 2.88 | 4.65 |
| 4.05 | 3.04 | 2.59 | 2.03 | 2.26 | 2.39 | 3.48 |
| 4.15 | 2.50 | 2.03 | 1.88 | 2.10 | 2.00 | 2.90 |
| 4.25 | 2.24 | 1.62 | 1.45 | 1.78 | 1.60 | 2.06 |
| 4.35 | 1.74 | 1.35 | 1.23 | 1.53 | 1.48 | 1.64 |
| 4.45 | 1.50 | 1.08 | 1.17 | 1.35 | 1.15 | 1.37 |
| 4.55 | 1.17 | 0.90 | 0.89 | 1.11 | 0.96 | 0.96 |
| 4.65 | 0.94 | 0.65 | 0.80 | 1.04 | 0.86 | 0.77 |
| 4.75 | 0.76 | 0.56 | 0.56 | 0.93 | 0.62 | 0.54 |
| 4.85 | 0.59 | 0.46 | 0.47 | 0.69 | 0.53 | 0.45 |
| 4.95 | 0.45 | 0.36 | 0.40 | 0.57 | 0.43 | 0.38 |
| 5.05 | 0.35 | 0.28 | 0.29 | 0.39 | 0.36 | 0.28 |
| 5.15 | 0.26 | 0.21 | 0.29 | 0.29 | 0.31 | 0.21 |
| 5.25 | 0.22 | 0.17 | 0.22 | 0.28 | 0.25 | 0.21 |
| 5.35 | 0.19 | 0.21 | 0.20 | 0.25 | 0.26 | 0.15 |
| 5.45 | 0.22 | 0.22 | 0.23 | 0.21 | 0.33 | 0.11 |
| 5.55 | 0.26 | 0.29 | 0.30 | 0.28 | 0.35 | 0.21 |
| 5.65 | 0.34 | 0.40 | 0.43 | 0.36 | 0.43 | 0.24 |
| 5.75 | 0.47 | 0.51 | 0.57 | 0.45 | 0.60 | 0.43 |
| 5.85 | 0.57 | 0.70 | 0.72 | 0.51 | 0.66 | 0.49 |
| 5.95 | 0.71 | 0.82 | 0.85 | 0.65 | 0.84 | 0.55 |

At 1100 K:

| r (Å) | Eu–Eu | Eu–Yb | Eu–Sm | Yb–Yb | Yb–Sm | Sm–Sm |
| --- | --- | --- | --- | --- | --- | --- |
| 2.85 | 0 | 0.01 | 0 | 0 | 0 | 0.04 |
| 2.95 | 0.01 | 0.01 | 0.02 | 0.03 | 0.04 | 0.24 |
| 3.05 | 0.03 | 0.04 | 0.08 | 0.08 | 0.10 | 0.55 |
| 3.15 | 0.10 | 0.14 | 0.13 | 0.29 | 0.21 | 0.75 |
| 3.25 | 0.29 | 0.36 | 0.24 | 0.67 | 0.56 | 1.44 |
| 3.35 | 0.65 | 0.77 | 0.53 | 1.03 | 1.19 | 2.73 |
| 3.45 | 1.11 | 1.33 | 1.04 | 1.77 | 2.00 | 3.76 |
| 3.55 | 1.79 | 1.93 | 1.36 | 2.25 | 2.54 | 4.76 |
| 3.65 | 2.27 | 2.47 | 1.75 | 2.73 | 2.88 | 5.56 |
| 3.75 | 2.81 | 2.76 | 2.22 | 2.67 | 3.04 | 4.94 |
| 3.85 | 3.03 | 2.77 | 2.18 | 2.73 | 3.21 | 4.74 |
| 3.95 | 3.11 | 2.68 | 2.20 | 2.57 | 2.81 | 4.68 |
| 4.05 | 2.92 | 2.37 | 2.05 | 2.31 | 2.16 | 3.40 |
| 4.15 | 2.48 | 2.10 | 1.81 | 2.10 | 2.34 | 2.95 |
| 4.25 | 2.18 | 1.67 | 1.55 | 1.82 | 1.70 | 2.46 |
| 4.35 | 1.74 | 1.35 | 1.27 | 1.54 | 1.39 | 1.87 |
| 4.45 | 1.47 | 1.08 | 1.06 | 1.21 | 1.10 | 1.26 |
| 4.55 | 1.23 | 0.87 | 0.82 | 1.09 | 0.93 | 0.88 |
| 4.65 | 0.93 | 0.72 | 0.75 | 0.99 | 0.83 | 0.75 |
| 4.75 | 0.78 | 0.62 | 0.57 | 0.85 | 0.68 | 0.40 |
| 4.85 | 0.58 | 0.47 | 0.50 | 0.78 | 0.54 | 0.47 |
| 4.95 | 0.47 | 0.42 | 0.41 | 0.59 | 0.46 | 0.55 |
| 5.05 | 0.41 | 0.39 | 0.35 | 0.48 | 0.37 | 0.43 |
| 5.15 | 0.35 | 0.31 | 0.36 | 0.42 | 0.39 | 0.22 |
| 5.25 | 0.30 | 0.30 | 0.33 | 0.38 | 0.38 | 0.29 |
| 5.35 | 0.28 | 0.27 | 0.34 | 0.33 | 0.35 | 0.26 |
| 5.45 | 0.30 | 0.29 | 0.32 | 0.32 | 0.31 | 0.25 |
| 5.55 | 0.33 | 0.35 | 0.39 | 0.39 | 0.41 | 0.31 |
| 5.65 | 0.40 | 0.43 | 0.46 | 0.39 | 0.50 | 0.37 |
| 5.75 | 0.48 | 0.54 | 0.55 | 0.45 | 0.64 | 0.52 |
| 5.85 | 0.58 | 0.61 | 0.70 | 0.54 | 0.67 | 0.42 |
| 5.95 | 0.68 | 0.76 | 0.79 | 0.68 | 0.83 | 0.43 |

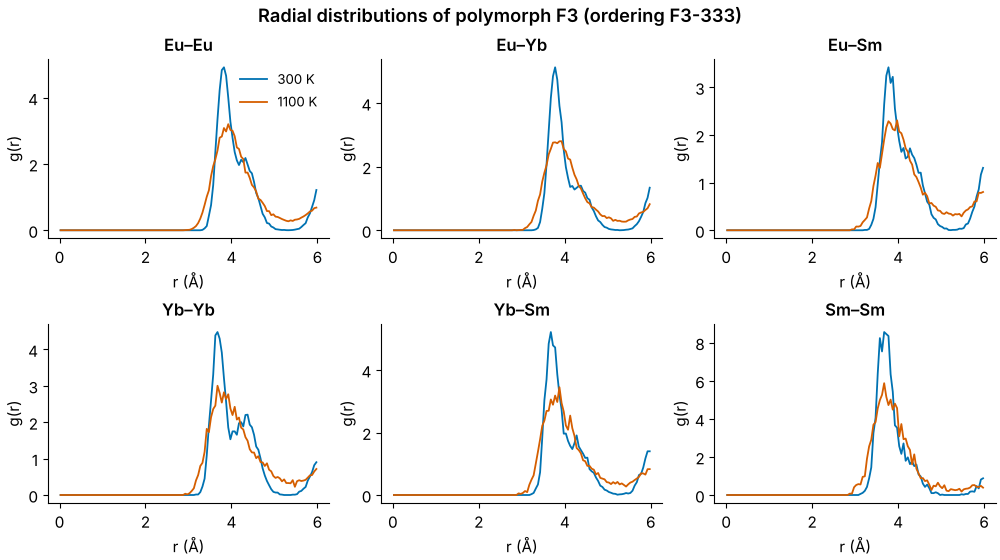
The radial distribution of each pair of elements in polymorph F3 (ordering F3-333), at 300 and 1100 K.

The number of neighbours is the integral of 4πr²ρ g(r) out to the minimum after the first peak, on the finer steps. A peak under 0.8 doesn't count, and a pair is left out unless g(r), smoothed, then falls to under 1 and under 0.6 of the peak within the range gathered.

| T (K) | Pair | Peak (Å) | Height | Minimum (Å) | Of the second round the first | Of the first round the second |
| --- | --- | --- | --- | --- | --- | --- |
| 300 | Eu–Eu | 3.83 | 4.9 | 5.35 | 8.40 | 8.40 |
| 500 | Eu–Eu | 3.83 | 4.2 | 5.35 | 8.40 | 8.40 |
| 700 | Eu–Eu | 3.88 | 3.8 | 5.35 | 8.40 | 8.40 |
| 900 | Eu–Eu | 3.83 | 3.3 | 5.40 | 8.42 | 8.42 |
| 1100 | Eu–Eu | 3.93 | 3.2 | 5.35 | 8.33 | 8.33 |
| 300 | Eu–Yb | 3.78 | 5.1 | 5.30 | 3.90 | 7.31 |
| 500 | Eu–Yb | 3.83 | 4.0 | 5.30 | 3.90 | 7.31 |
| 700 | Eu–Yb | 3.88 | 3.5 | 5.30 | 3.90 | 7.30 |
| 900 | Eu–Yb | 3.88 | 3.2 | 5.25 | 3.86 | 7.23 |
| 1100 | Eu–Yb | 3.93 | 2.8 | 5.40 | 3.95 | 7.40 |
| 300 | Eu–Sm | 3.78 | 3.4 | 5.30 | 1.70 | 6.38 |
| 500 | Eu–Sm | 3.83 | 2.9 | 5.35 | 1.70 | 6.39 |
| 700 | Eu–Sm | 3.88 | 2.5 | 5.35 | 1.70 | 6.39 |
| 900 | Eu–Sm | 3.88 | 2.5 | 5.35 | 1.70 | 6.39 |
| 1100 | Eu–Sm | 3.78 | 2.3 | 5.40 | 1.72 | 6.45 |
| 300 | Yb–Yb | 3.68 | 4.5 | 5.35 | 4.50 | 4.50 |
| 500 | Yb–Yb | 3.73 | 3.5 | 5.45 | 4.51 | 4.51 |
| 700 | Yb–Yb | 3.73 | 3.4 | 5.40 | 4.51 | 4.51 |
| 900 | Yb–Yb | 3.88 | 3.2 | 5.45 | 4.50 | 4.50 |
| 1100 | Yb–Yb | 3.68 | 3.0 | 5.50 | 4.54 | 4.54 |
| 300 | Yb–Sm | 3.68 | 5.2 | 5.30 | 2.19 | 4.38 |
| 500 | Yb–Sm | 3.73 | 4.4 | 5.30 | 2.19 | 4.38 |
| 700 | Yb–Sm | 3.78 | 3.9 | 5.35 | 2.19 | 4.39 |
| 900 | Yb–Sm | 3.83 | 3.5 | 5.30 | 2.18 | 4.36 |
| 1100 | Yb–Sm | 3.88 | 3.4 | 5.45 | 2.23 | 4.47 |
| 300 | Sm–Sm | 3.68 | 8.6 | 5.20 | 3.25 | 3.25 |
| 500 | Sm–Sm | 3.62 | 8.0 | 5.35 | 3.25 | 3.25 |
| 700 | Sm–Sm | 3.78 | 6.1 | 5.30 | 3.24 | 3.24 |
| 900 | Sm–Sm | 3.78 | 6.1 | 5.45 | 3.26 | 3.26 |
| 1100 | Sm–Sm | 3.68 | 5.9 | 5.25 | 3.20 | 3.20 |

### Vibrational spectra

Each element's spectrum is the power of the Fourier transform of its velocities, in overlapping windows of 4 ps, with the frequencies corrected for the time step. For comparison the 648 harmonic modes of the same box were found at 0 K by finite displacements, up to 2.8 THz, and none is imaginary beyond 0.3i THz. The difference between the two is from expansion and anharmonic motion.

The spectrum of Eu in 1/THz, smoothed by a Gaussian of σ = 0.15 THz, up to 3.1 THz and without the empty rows:

| THz | Harmonic | 300 K | 500 K | 700 K | 900 K | 1100 K |
| --- | --- | --- | --- | --- | --- | --- |
| 0.12 | 0.014 | 0.018 | 0.024 | 0.029 | 0.028 | 0.036 |
| 0.38 | 0.060 | 0.078 | 0.083 | 0.102 | 0.100 | 0.121 |
| 0.62 | 0.167 | 0.188 | 0.182 | 0.213 | 0.217 | 0.247 |
| 0.88 | 0.266 | 0.301 | 0.301 | 0.327 | 0.335 | 0.354 |
| 1.12 | 0.370 | 0.359 | 0.379 | 0.396 | 0.404 | 0.419 |
| 1.38 | 0.376 | 0.386 | 0.404 | 0.432 | 0.452 | 0.470 |
| 1.62 | 0.396 | 0.458 | 0.464 | 0.498 | 0.514 | 0.507 |
| 1.88 | 0.523 | 0.514 | 0.526 | 0.531 | 0.549 | 0.515 |
| 2.12 | 0.516 | 0.530 | 0.562 | 0.536 | 0.540 | 0.504 |
| 2.38 | 0.583 | 0.561 | 0.545 | 0.470 | 0.426 | 0.391 |
| 2.62 | 0.578 | 0.404 | 0.336 | 0.267 | 0.227 | 0.209 |
| 2.88 | 0.138 | 0.136 | 0.108 | 0.097 | 0.092 | 0.095 |
| 3.12 | 0.004 | 0.028 | 0.033 | 0.039 | 0.043 | 0.048 |

The spectrum of Yb in 1/THz, smoothed by a Gaussian of σ = 0.15 THz, up to 3.1 THz and without the empty rows:

| THz | Harmonic | 300 K | 500 K | 700 K | 900 K | 1100 K |
| --- | --- | --- | --- | --- | --- | --- |
| 0.12 | 0.018 | 0.026 | 0.032 | 0.037 | 0.037 | 0.040 |
| 0.38 | 0.091 | 0.111 | 0.116 | 0.132 | 0.130 | 0.138 |
| 0.62 | 0.254 | 0.257 | 0.248 | 0.279 | 0.280 | 0.289 |
| 0.88 | 0.374 | 0.380 | 0.383 | 0.409 | 0.412 | 0.416 |
| 1.12 | 0.422 | 0.412 | 0.440 | 0.454 | 0.471 | 0.487 |
| 1.38 | 0.374 | 0.412 | 0.433 | 0.466 | 0.501 | 0.535 |
| 1.62 | 0.404 | 0.478 | 0.485 | 0.518 | 0.537 | 0.542 |
| 1.88 | 0.527 | 0.545 | 0.545 | 0.530 | 0.535 | 0.494 |
| 2.12 | 0.520 | 0.534 | 0.534 | 0.481 | 0.461 | 0.417 |
| 2.38 | 0.560 | 0.452 | 0.421 | 0.355 | 0.307 | 0.288 |
| 2.62 | 0.386 | 0.257 | 0.212 | 0.175 | 0.151 | 0.153 |
| 2.88 | 0.060 | 0.077 | 0.070 | 0.068 | 0.069 | 0.075 |
| 3.12 | 0.001 | 0.022 | 0.028 | 0.033 | 0.037 | 0.041 |

The spectrum of Sm in 1/THz, smoothed by a Gaussian of σ = 0.15 THz, up to 3.1 THz and without the empty rows:

| THz | Harmonic | 300 K | 500 K | 700 K | 900 K | 1100 K |
| --- | --- | --- | --- | --- | --- | --- |
| 0.12 | 0.015 | 0.021 | 0.031 | 0.029 | 0.029 | 0.037 |
| 0.38 | 0.075 | 0.091 | 0.101 | 0.109 | 0.105 | 0.124 |
| 0.62 | 0.208 | 0.215 | 0.202 | 0.225 | 0.226 | 0.251 |
| 0.88 | 0.316 | 0.334 | 0.314 | 0.329 | 0.328 | 0.356 |
| 1.12 | 0.371 | 0.374 | 0.370 | 0.381 | 0.379 | 0.420 |
| 1.38 | 0.339 | 0.357 | 0.369 | 0.411 | 0.435 | 0.472 |
| 1.62 | 0.357 | 0.390 | 0.440 | 0.479 | 0.515 | 0.507 |
| 1.88 | 0.497 | 0.466 | 0.539 | 0.533 | 0.559 | 0.522 |
| 2.12 | 0.519 | 0.557 | 0.598 | 0.565 | 0.554 | 0.508 |
| 2.38 | 0.647 | 0.610 | 0.546 | 0.490 | 0.431 | 0.381 |
| 2.62 | 0.553 | 0.401 | 0.305 | 0.259 | 0.224 | 0.201 |
| 2.88 | 0.092 | 0.117 | 0.095 | 0.087 | 0.093 | 0.091 |
| 3.12 | 0.002 | 0.027 | 0.033 | 0.037 | 0.045 | 0.046 |

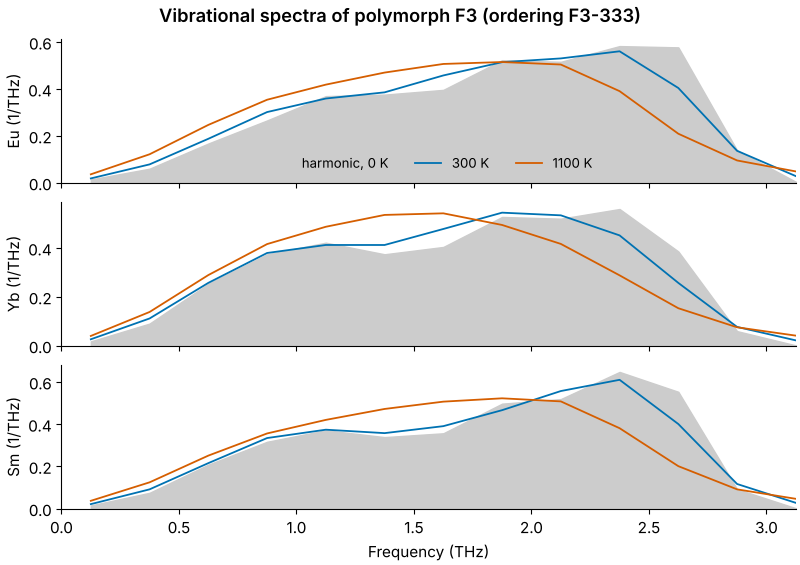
Each element's vibrational spectrum in polymorph F3 (ordering F3-333), from its velocities at 300 and 1100 K, over the harmonic spectrum of the same box at 0 K (grey). Each curve has an area of 1.

Each element's mean frequency is the first moment of its spectrum before smoothing, from 0.2 THz to a quarter above the highest harmonic mode. Broad tails count in it, so it can rise while the peaks fall. The table has it in THz, with the error from the scatter between parts of the run, and its change from the harmonic one.

| Element | Harmonic | 300 K | 500 K | 700 K | 900 K | 1100 K |
| --- | --- | --- | --- | --- | --- | --- |
| Eu | 1.83 | 1.78 ± 0.02 (−2.6%) | 1.76 ± 0.02 (−4.1%) | 1.70 ± 0.01 (−7.2%) | 1.68 ± 0.01 (−8.3%) | 1.64 ± 0.01 (−10.4%) |
| Yb | 1.69 | 1.65 ± 0.01 (−2.5%) | 1.63 ± 0.01 (−3.7%) | 1.58 ± 0.01 (−6.7%) | 1.56 ± 0.01 (−7.9%) | 1.54 ± 0.01 (−8.9%) |
| Sm | 1.80 | 1.77 ± 0.01 (−1.7%) | 1.74 ± 0.01 (−3.3%) | 1.70 ± 0.01 (−5.6%) | 1.68 ± 0.01 (−6.3%) | 1.63 ± 0.01 (−9.2%) |
